# Inelastic neutron scattering: SrCuHg3Au2I12, polymorph S514

The nominal charges in SrCuHg3Au2I12 are Sr +2, Cu +2, Hg +2, Au +1 and I -1.

The phonons here are calculated in the learned interatomic potential that was used for the structure search.

A neutron that creates a phonon loses that phonon's energy, so the scattering at each momentum transfer Q maps the spectrum. For one mode of angular frequency ω and eigenvector e, the strength is |Σ b·exp(−Q·U·Q/2)·(Q·e)/√m|²·(n + 1)·ħ/(2ω). Σ runs over the primitive cell's N atoms, b is the natural element's coherent scattering length in pymatgen's table, U the atom's mean square displacement, m its mass and n the mode's occupation. The dynamical matrix is taken at Q with the atoms' positions in its phases, so e already holds the phase factor through which the atoms interfere. S(Q, E) is the sum of the strengths in an energy bin, averaged over the directions of Q, and divided by N and by the bin's width. Modes under 0.1 THz are left out.

## Polymorph S514

The phonons are the learned potential's, from a supercell of 950 atoms. In each of 40 shells of Q, 0.25 1/Å thick, 100 vectors were drawn at random. The table gives S(Q, E) in thousandths of fm² per meV and atom, averaged over ranges of Q in 1/Å. Empty rows are skipped. Below the optical modes the scattering comes from few of the vectors, and is the least sure. Warming fills the low modes, but its thermal factor also weakens every one-phonon line, so the warm spectrum can lie under the cold one at high energies.

| Energy (meV) | 20 K, Q 0 to 2 | 20 K, Q 2 to 4 | 20 K, Q 4 to 6 | 20 K, Q 6 to 8 | 20 K, Q 8 to 10 | 300 K, Q 2 to 10 |
| --- | --- | --- | --- | --- | --- | --- |
| 0.0 to 0.7 | 7.9 | 84.3 | 65.3 | 103.1 | 283.5 | 313.6 |
| 0.7 to 1.3 | 29.1 | 279.6 | 555.9 | 1159.8 | 1436.9 | 1519.3 |
| 1.3 to 2.0 | 51.2 | 336.3 | 884.2 | 1406.8 | 2167.0 | 1684.4 |
| 2.0 to 2.6 | 65.2 | 532.4 | 1312.3 | 2375.4 | 3154.7 | 1993.8 |
| 2.6 to 3.3 | 46.1 | 400.9 | 999.6 | 1706.2 | 2350.2 | 1396.7 |
| 3.3 to 4.0 | 18.7 | 155.1 | 393.6 | 676.4 | 969.8 | 578.5 |
| 4.0 to 4.6 | 18.3 | 173.8 | 442.4 | 708.0 | 1004.5 | 597.7 |
| 4.6 to 5.3 | 13.7 | 144.1 | 340.4 | 584.6 | 844.0 | 489.9 |
| 5.3 to 5.9 | 13.3 | 112.4 | 283.8 | 512.0 | 729.6 | 367.2 |
| 5.9 to 6.6 | 10.2 | 77.2 | 198.8 | 348.5 | 500.7 | 252.9 |
| 6.6 to 7.2 | 9.4 | 74.2 | 202.4 | 337.3 | 488.3 | 238.3 |
| 7.2 to 7.9 | 7.3 | 60.4 | 150.1 | 263.5 | 386.8 | 183.7 |
| 7.9 to 8.6 | 4.9 | 36.7 | 100.4 | 170.7 | 257.4 | 108.9 |
| 8.6 to 9.2 | 4.4 | 29.6 | 73.8 | 132.9 | 196.2 | 77.7 |
| 9.2 to 9.9 | 3.3 | 23.3 | 59.6 | 97.9 | 151.2 | 56.8 |
| 9.9 to 10.5 | 1.0 | 9.3 | 23.1 | 42.5 | 59.1 | 25.1 |
| 10.5 to 11.2 | 1.7 | 12.6 | 31.2 | 56.5 | 86.3 | 29.9 |
| 11.2 to 11.9 | 2.8 | 18.2 | 42.8 | 75.8 | 114.8 | 41.1 |
| 11.9 to 12.5 | 2.1 | 13.3 | 36.4 | 57.2 | 91.4 | 32.0 |
| 12.5 to 13.2 | 0.6 | 3.3 | 7.7 | 14.3 | 22.0 | 7.1 |
| 13.2 to 13.8 | 2.3 | 10.4 | 27.8 | 46.7 | 73.3 | 20.3 |
| 13.8 to 14.5 | 3.0 | 15.8 | 40.4 | 78.4 | 104.4 | 30.3 |
| 14.5 to 15.2 | 0.2 | 1.0 | 2.9 | 4.2 | 7.5 | 2.4 |
| 15.2 to 15.8 | 1.8 | 8.7 | 22.0 | 50.7 | 62.1 | 20.4 |
| 15.8 to 16.5 | 2.2 | 12.4 | 33.3 | 55.6 | 90.4 | 26.4 |
| 16.5 to 17.1 | 2.0 | 12.4 | 33.4 | 61.4 | 91.3 | 25.0 |
| 17.1 to 17.8 | 3.7 | 24.5 | 61.8 | 110.5 | 158.5 | 44.7 |
| 17.8 to 18.4 | 1.2 | 6.8 | 14.3 | 27.9 | 43.2 | 11.3 |
| 18.4 to 19.1 | 2.9 | 12.3 | 34.5 | 63.2 | 89.8 | 20.3 |
| 19.1 to 19.8 | 0.1 | 0.7 | 1.0 | 2.9 | 3.6 | 0.9 |
| 20.4 to 21.1 | 2.8 | 13.4 | 35.2 | 60.9 | 90.5 | 19.8 |
| 21.1 to 21.7 | 1.6 | 5.7 | 13.7 | 29.8 | 45.8 | 8.7 |
| 21.7 to 22.4 | 0.4 | 1.6 | 4.4 | 9.0 | 13.1 | 2.4 |
| 23.1 to 23.7 | 1.8 | 5.7 | 16.2 | 28.1 | 44.0 | 10.7 |
| 24.4 to 25.0 | 4.9 | 19.7 | 49.9 | 95.4 | 142.0 | 22.5 |
| 25.0 to 25.7 | 2.4 | 9.8 | 25.9 | 47.7 | 64.5 | 10.3 |

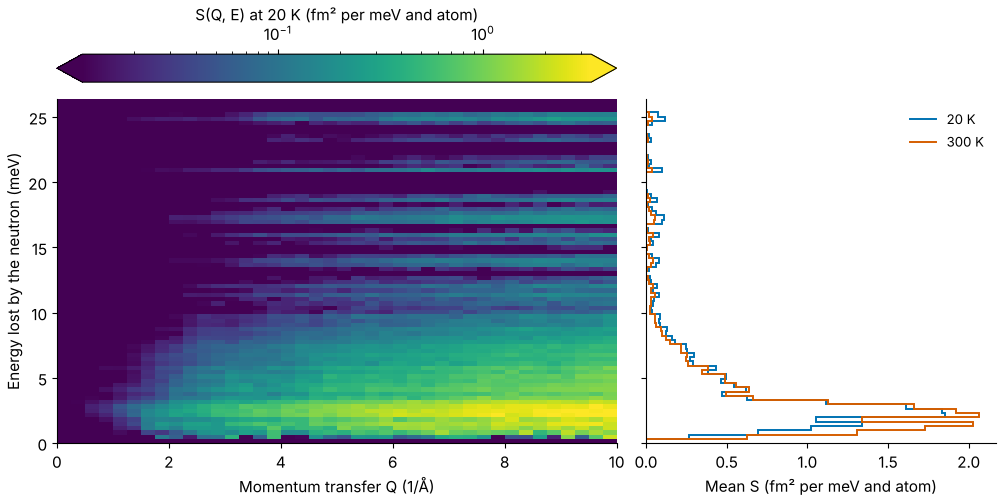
The coherent one-phonon scattering by a powder of S514 at 20 K (left, on a logarithmic scale), and its mean over Q from 2 to 10 1/Å at two temperatures (right). The speckle comes from sampling 100 vectors in each shell of Q.

These are the peaks of the mean spectrum at 20 K. A peak is a bin, 0.33 meV wide, that stands over three combined standard errors above the dip between it and any higher one. The search starts after the first bin that lies wholly above 0.1 THz, and at most the ten highest are listed.

| Energy (meV) | THz | S (fm² per meV and atom) | Standard error of S over ten batches of directions |
| --- | --- | --- | --- |
| 1.5 | 0.36 | 1.3415 | ±0.0419 |
| 2.1 | 0.52 | 1.8552 | ±0.0481 |
| 4.1 | 1.00 | 0.6201 | ±0.0158 |
| 5.8 | 1.39 | 0.4357 | ±0.0137 |
| 6.8 | 1.63 | 0.2995 | ±0.0041 |
| 14.0 | 3.39 | 0.0823 | ±0.0021 |
| 16.0 | 3.86 | 0.0816 | ±0.0023 |
| 17.3 | 4.18 | 0.1131 | ±0.0019 |
| 20.9 | 5.06 | 0.1000 | ±0.0026 |
| 24.9 | 6.01 | 0.1183 | ±0.0025 |

## Limits

As a test, six supercells were drawn from the harmonic phonons' own distribution of displacements, with zero-point motion. This is the rms force that the harmonic constants miss in them, as a share of the whole, at the first of 100, 300 and 600 K where it passes 40%. The test's supercell is smaller than the phonons', and has harmonic constants of its own. A large share need not shift an element's mean frequency much.

| T (K) | All atoms of S514 | Cu | Sr | I | Au | Hg |
| --- | --- | --- | --- | --- | --- | --- |
| 300 | 77% | 56% | 40% | 76% | 89% | 50% |

The bars cover the sampling alone. Incoherent scattering, absorption, scattering by several phonons and the modes' widths are left out, as is which Q and E an instrument can reach. In S514 77% of the rms force at 300 K isn't harmonic, so its values at that temperature and above are rough. No separate long-range electric term is added to the phonons, so the splitting of longitudinal from transverse optical modes is missing at Γ and rough near it. Neutrons are strongly absorbed by natural Hg, and that absorption is left out.
